# Bound pairs of defects: KRb4Mg9Au4H27, polymorph F1

The nominal charges in KRb4Mg9Au4H27 are K +1, Rb +1, Mg +2, Au +1 and H -1.

Defects of opposite charge attract, and two antisites that undo each other can sit side by side. So the cheapest neutral exchanges or pairs of vacancies were put in one cell and relaxed, the first on its chosen site and the second on the nearest site of its kind. A vacancy near its own interstitial wasn't tried. Such a pair may heal, but where it doesn't it can be much cheaper than the two apart. Such a cell is neutral, but its dipole still meets its images. That is taken away as for two point charges, of the size that the two have when apart, in the static permittivity, and half of it joins the error bar, taken at their nominal charges if those are larger.

The supercell of 90 atoms, the settings of VASP's r²SCAN+rVV10, the formation energy and the crystal's chemical potentials are those of the native point defects. There the perfect cell's energy was −801.5057 eV, and HSE06's band edges gave E_v = −0.929 eV and a gap of 3.09 eV.

## The K-on-Rb antisite with the Rb-on-K antisite

The two sites are 5.28 Å apart in the perfect crystal. VASP printed this energy after each step of the relaxation, in eV, and then these last iterations.

```
   1 F= -.80133286E+03 E0= -.80133286E+03  d E =-.471751E-11
   1 F= -.80124061E+03 E0= -.80124061E+03  d E =-.801241E+03
   2 F= -.80140331E+03 E0= -.80140331E+03  d E =-.801403E+03
   3 F= -.80145980E+03 E0= -.80145980E+03  d E =-.801460E+03
   4 F= -.80146462E+03 E0= -.80146462E+03  d E =-.801465E+03
   5 F= -.80147537E+03 E0= -.80147537E+03  d E =-.801475E+03
   6 F= -.80147532E+03 E0= -.80147532E+03  d E =-.801475E+03
   7 F= -.80148052E+03 E0= -.80148052E+03  d E =-.801481E+03
   8 F= -.80147937E+03 E0= -.80147937E+03  d E =-.801479E+03
   9 F= -.80148222E+03 E0= -.80148222E+03  d E =-.801482E+03
  10 F= -.80148172E+03 E0= -.80148172E+03  d E =-.801482E+03
  11 F= -.80148315E+03 E0= -.80148315E+03  d E =-.801483E+03
   1 F= -.80148263E+03 E0= -.80148263E+03  d E =-.335825E-24

       N       E                     dE             d eps       ncg     rms          rms(c)
DAV:   1    -0.801508626059E+03   -0.80151E+03   -0.18273E+00   288   0.318E+00    0.772E-01
DAV:   2    -0.801483531398E+03    0.25095E-01   -0.10900E-01   280   0.746E-01    0.413E-01
DAV:   3    -0.801482670169E+03    0.86123E-03   -0.17393E-02   296   0.406E-01    0.220E-01
DAV:   4    -0.801482685410E+03   -0.15241E-04   -0.32600E-03   296   0.206E-01    0.877E-02
DAV:   5    -0.801482632798E+03    0.52612E-04   -0.42661E-04   208   0.801E-02
   1 F= -.80148263E+03 E0= -.80148263E+03  d E =-.335825E-24

  free  energy   TOTEN  =      -801.48263280 eV
  energy  without entropy=     -801.48263280  energy(sigma->0) =     -801.48263280
```

With the other k-point the same atoms gave this.

```
   1 F= -.80134469E+03 E0= -.80134469E+03  d E =-.150501E-14
```

Among the native defects, the two relaxed states gave these values.

| State | E_defect − E_perfect (eV) | Far atoms' constant (V) | E_corr (eV) | E_f against the pure elements, at E_F = 0 (eV) |
|---|---|---|---|---|
| K-on-Rb antisite at 0 | 7.907 | 0.000 | 0.000 | −0.02 |
| Rb-on-K antisite at 0 | −7.846 | 0.000 | 0.000 | 0.08 |

The pair's cell lies −801.4826 − (−801.5057) = 0.023 eV from the perfect one, and its largest force ended at 0.063 eV/Å. The relaxation and the second sampling of k took 7 min of wall time on 16 CPU cores. Far apart the two are cheapest at charges 0 and 0, where they cost (7.907) + (0.000) + (−7.846) + (0.000) = 0.061 eV, counting each one's difference and its correction. Their binding energy is 0.061 − (0.023) = 0.04 ± 0.01 eV, where a positive value means that they attract. The error bar covers the k-points, the corrections and the three relaxations, and leaves out strain between images and the functional. An exchange adds and removes nothing, so the pair costs 0.02 eV under any conditions.

## The Au-on-Mg antisite with the Mg-on-Au antisite

The two sites are 2.71 Å apart in the perfect crystal. VASP printed this energy after each step of the relaxation, in eV, and then these last iterations.

```
   1 F= -.79850198E+03 E0= -.79850198E+03  d E =-.897192E-20
   1 F= -.79920300E+03 E0= -.79920300E+03  d E =-.799203E+03
   2 F= -.79940934E+03 E0= -.79940934E+03  d E =-.799409E+03
   3 F= -.79953706E+03 E0= -.79953706E+03  d E =-.799537E+03
   4 F= -.79963777E+03 E0= -.79963777E+03  d E =-.799638E+03
   5 F= -.79977156E+03 E0= -.79977156E+03  d E =-.799772E+03
   6 F= -.79995901E+03 E0= -.79995901E+03  d E =-.799959E+03
   7 F= -.80004980E+03 E0= -.80004980E+03  d E =-.800050E+03
   8 F= -.80015726E+03 E0= -.80015726E+03  d E =-.800157E+03
   9 F= -.80015687E+03 E0= -.80015687E+03  d E =-.800157E+03
  10 F= -.80026578E+03 E0= -.80026578E+03  d E =-.800266E+03
  11 F= -.80021739E+03 E0= -.80021739E+03  d E =-.800217E+03
  12 F= -.80031355E+03 E0= -.80031355E+03  d E =-.800314E+03
  13 F= -.80029274E+03 E0= -.80029274E+03  d E =-.800293E+03
  14 F= -.80032674E+03 E0= -.80032674E+03  d E =-.800327E+03
  15 F= -.80033601E+03 E0= -.80033601E+03  d E =-.800336E+03
  16 F= -.80034127E+03 E0= -.80034127E+03  d E =-.800341E+03
  17 F= -.80034961E+03 E0= -.80034961E+03  d E =-.800350E+03
  18 F= -.80035411E+03 E0= -.80035411E+03  d E =-.800354E+03
  19 F= -.80035588E+03 E0= -.80035588E+03  d E =-.800356E+03
  20 F= -.80035840E+03 E0= -.80035840E+03  d E =-.800358E+03
  21 F= -.80035907E+03 E0= -.80035907E+03  d E =-.800359E+03
  22 F= -.80036080E+03 E0= -.80036080E+03  d E =-.800361E+03
   1 F= -.80036105E+03 E0= -.80036105E+03  d E =-.516161E-12

       N       E                     dE             d eps       ncg     rms          rms(c)
DAV:   1    -0.800409205171E+03   -0.80041E+03   -0.34335E+00   288   0.451E+00    0.109E+00
DAV:   2    -0.800364423611E+03    0.44782E-01   -0.19819E-01   280   0.103E+00    0.597E-01
DAV:   3    -0.800361182985E+03    0.32406E-02   -0.36639E-02   296   0.582E-01    0.313E-01
DAV:   4    -0.800361180226E+03    0.27587E-05   -0.74042E-03   296   0.296E-01    0.132E-01
DAV:   5    -0.800361046151E+03    0.13407E-03   -0.10524E-03   280   0.129E-01
   1 F= -.80036105E+03 E0= -.80036105E+03  d E =-.516161E-12

  free  energy   TOTEN  =      -800.36104615 eV
  energy  without entropy=     -800.36104615  energy(sigma->0) =     -800.36104615
```

With the other k-point the same atoms gave this.

```
   1 F= -.80022317E+03 E0= -.80022317E+03  d E =-.752634E-19
```

Among the native defects, the two relaxed states gave these values.

| State | E_defect − E_perfect (eV) | Far atoms' constant (V) | E_corr (eV) | E_f against the pure elements, at E_F = 0 (eV) |
|---|---|---|---|---|
| Au-on-Mg antisite at −1 | −43.969 | −0.125 | 0.101 | 3.42 |
| Mg-on-Au antisite at +1 | 45.076 | 0.099 | 0.127 | −2.08 |

The pair's cell lies −800.3610 − (−801.5057) = 1.145 eV from the perfect one, and its largest force ended at 0.087 eV/Å. The relaxation and the second sampling of k took 14 min of wall time on 16 CPU cores. Far apart the two are cheapest at charges −1 and +1, where they cost (−43.969) + (0.101) + (45.076) + (0.127) = 1.336 eV, counting each one's difference and its correction. Two such point charges attract by 0.664 eV among their images and by 0.653 eV alone, so +0.011 eV is added to the pair's cell. Their binding energy is 1.336 − (1.156) = 0.18 ± 0.13 eV, where a positive value means that they attract. The error bar covers the k-points, the corrections and the three relaxations, and leaves out strain between images and the functional. An exchange adds and removes nothing, so the pair costs 1.16 eV under any conditions.

## The Au vacancy with the H vacancy

The two sites are 1.63 Å apart in the perfect crystal. VASP printed this energy after each step of the relaxation, in eV, and then these last iterations.

```
   1 F= -.74662306E+03 E0= -.74662306E+03  d E =-.495029E-18
   1 F= -.74677060E+03 E0= -.74677060E+03  d E =-.746771E+03
   2 F= -.74690561E+03 E0= -.74690561E+03  d E =-.746906E+03
   3 F= -.74691783E+03 E0= -.74691783E+03  d E =-.746918E+03
   4 F= -.74697871E+03 E0= -.74697871E+03  d E =-.746979E+03
   5 F= -.74698277E+03 E0= -.74698277E+03  d E =-.746983E+03
   6 F= -.74700628E+03 E0= -.74700628E+03  d E =-.747006E+03
   7 F= -.74700609E+03 E0= -.74700609E+03  d E =-.747006E+03
   8 F= -.74702225E+03 E0= -.74702225E+03  d E =-.747022E+03
   9 F= -.74702156E+03 E0= -.74702156E+03  d E =-.747022E+03
  10 F= -.74703058E+03 E0= -.74703058E+03  d E =-.747031E+03
  11 F= -.74703177E+03 E0= -.74703177E+03  d E =-.747032E+03
  12 F= -.74703604E+03 E0= -.74703604E+03  d E =-.747036E+03
  13 F= -.74703593E+03 E0= -.74703593E+03  d E =-.747036E+03
  14 F= -.74703851E+03 E0= -.74703851E+03  d E =-.747039E+03
   1 F= -.74703885E+03 E0= -.74703885E+03  d E =-.650583E-11

       N       E                     dE             d eps       ncg     rms          rms(c)
DAV:   1    -0.747085532295E+03   -0.74709E+03   -0.28546E+00   280   0.425E+00    0.102E+00
DAV:   2    -0.747046545136E+03    0.38987E-01   -0.16407E-01   276   0.987E-01    0.565E-01
DAV:   3    -0.747039675406E+03    0.68697E-02   -0.37937E-02   280   0.675E-01    0.283E-01
DAV:   4    -0.747039194331E+03    0.48107E-03   -0.95513E-03   296   0.329E-01    0.137E-01
DAV:   5    -0.747038931437E+03    0.26289E-03   -0.13927E-03   288   0.140E-01    0.581E-02
DAV:   6    -0.747038854171E+03    0.77266E-04   -0.18383E-04   184   0.703E-02
   1 F= -.74703885E+03 E0= -.74703885E+03  d E =-.650583E-11

  free  energy   TOTEN  =      -747.03885417 eV
  energy  without entropy=     -747.03885417  energy(sigma->0) =     -747.03885417
```

With the other k-point the same atoms gave this.

```
   1 F= -.74691844E+03 E0= -.74691844E+03  d E =-.271995E-19
```

Among the native defects, the two relaxed states gave these values.

| State | E_defect − E_perfect (eV) | Far atoms' constant (V) | E_corr (eV) | E_f against the pure elements, at E_F = 0 (eV) |
|---|---|---|---|---|
| Au vacancy at −1 | 52.202 | 0.146 | 0.372 | 3.12 |
| H vacancy at +1 | 2.671 | 0.035 | 0.192 | −1.46 |

The pair's cell lies −747.0389 − (−801.5057) = 54.467 eV from the perfect one, and its largest force ended at 0.042 eV/Å. The relaxation and the second sampling of k took 10 min of wall time on 16 CPU cores. Far apart the two are cheapest at charges −1 and +1, where they cost (52.202) + (0.372) + (2.671) + (0.192) = 55.438 eV, counting each one's difference and its correction. Two such point charges attract by 1.088 eV among their images and by 1.082 eV alone, so +0.006 eV is added to the pair's cell. Their binding energy is 55.438 − (54.473) = 0.96 ± 0.13 eV, where a positive value means that they attract. The error bar covers the k-points, the corrections and the three relaxations, and leaves out strain between images and the functional. With the removed atoms returned to their reservoirs, the pair costs 0.49 eV when K-rich and 0.43 eV when K-poor.

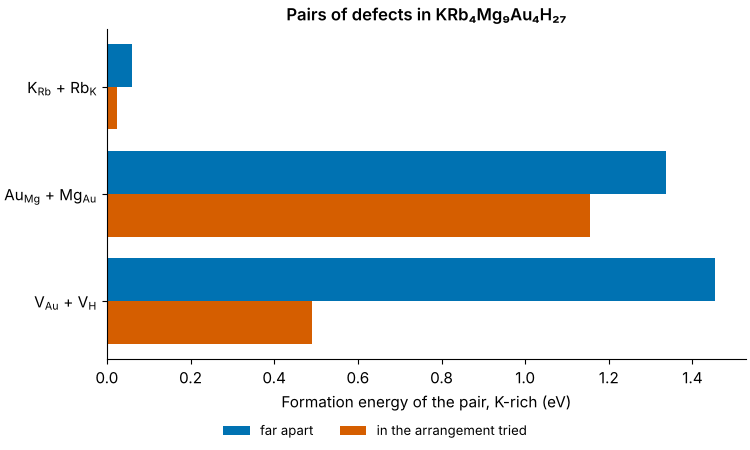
Each neutral pair's formation energy with its two defects far apart, and with the second on the nearest site of its kind to the first one's chosen site, which needn't be the closest pair in the crystal. The difference is their binding energy. A subscript is the site. The condition matters only to a pair of vacancies.

One arrangement of each pair was tried: the first defect on its chosen site, and the second on the nearest to that, which needn't be its own best. Another may bind more strongly.
